# Isotope shifts of the vibrations: Ce2CuSi3S9F, polymorph F1

The nominal charges in Ce2CuSi3S9F are Ce +3, Cu +1, Si +4, S -2 and F -1.

The state of this polymorph that was run is F1-1.

The modes are from r²SCAN+rVV10 with a Hubbard U of 3.66 eV on Ce, in our DFT code. The log of the vibrations tells of the spins and the U.

Changing an isotope changes the masses and leaves the force constants alone, so the shifts show which atoms each line belongs to. The dynamical matrix was built again from the force constants that were calculated for the vibrations at Γ, with each of the elements below in turn given another mass, and modes were paired by the overlap of their eigenvectors. A star marks a pair whose squared overlap is under 0.7, where the new mass mixes neighbouring modes and the shift means little. The masses are physical constants.

| Element | Usual mass (amu) | Substituted mass (amu) |
| --- | --- | --- |
| Si | 28.085 | 29.974 |
| S | 32.060 | 33.968 |
| Cu | 63.546 | 64.928 |

| cm⁻¹ | Symmetry | Si's share (%), and shift with ³⁰Si (cm⁻¹) | S's share (%), and shift with ³⁴S (cm⁻¹) | Cu's share (%), and shift with ⁶⁵Cu (cm⁻¹) |
| --- | --- | --- | --- | --- |
| 39.3 | A | 11, -0.15 | 45, -0.51 | 1, -0.01 |
| 41.0 | B | 2, -0.03 | 28, -0.34 | 17, -0.08 |
| 45.5 | A | 3, -0.05 | 15, -0.20 | 61, -0.31 |
| 51.2 | A | 8, -0.14 | 26, -0.40 | 23, -0.12 |
| 54.0 | B | 2, -0.03 | 10, -0.16 | 73, -0.42 |
| 59.4 | A | 3, -0.07 | 37, -0.68 | 13, -0.08 |
| 63.3 | A | 5, -0.11 | 36, -0.61 | 10, -0.07 |
| 63.6 | B | 4, -0.08 | 49, -0.91 | 5, -0.03 |
| 71.1 | B | 1, -0.03 | 23, -0.48 | 16, -0.12 |
| 73.0 | A | 8, -0.20 | 33, -0.71 | 6, -0.05 |
| 81.7 | B | 6, -0.16 | 23, -0.56 | 19, -0.17 |
| 83.4 | A | 7, -0.19 | 33, -0.81 | 11, -0.10 |
| 87.4 | B | 7, -0.21 | 25, -0.66 | 3, -0.03 |
| 90.1 | B | 8, -0.25 | 55, -1.42 | 16, -0.16 |
| 90.6 | A | 6, -0.19 | 25, -0.69 | 39, -0.38 |
| 92.1 | A | 6, -0.19 | 20, -0.53 | 5, -0.04 |
| 98.5 | B | 8, -0.28 | 25, -0.73 | 20, -0.21 |
| 107.2 | A | 10, -0.35 | 44, -1.38 | 10, -0.12 |
| 113.1 | B | 11, -0.42 | 43, -1.44 | 1, -0.01 |
| 114.1 | A | 17, -0.66 | 35, -1.17 | 2, -0.02 |
| 122.7 | B | 15, -0.61 | 36, -1.30 | 10, -0.14 |
| 124.7 | B | 12, -0.51 | 42, -1.53 | 1, -0.02 |
| 124.7 | A | 10, -0.43 | 55, -2.00 | 3, -0.04 |
| 129.8 | A | 12, -0.54 | 49, -1.83 | 21, -0.29 |
| 130.7 | B | 10, -0.43 | 55, -2.02 | 21, -0.29 |
| 134.4 | B | 13, -0.60 | 63, -2.44 | 4, -0.06 |
| 136.9 | A | 17, -0.76 | 55, -2.16 | 9, -0.13 |
| 141.7 | A | 11, -0.56 | 62, -2.53 | 4, -0.07 |
| 145.4 | B | 12, -0.61 | 65, -2.70 | 2, -0.03 |
| 146.2 | A | 14, -0.66 | 73, -3.09 | 1, -0.01 |
| 148.9 | B | 17, -0.84 | 60, -2.57 | 3, -0.05 |
| 149.2 | A | 13, -0.64 | 55, -2.32 | 10, -0.15 |
| 155.3 | B | 22, -1.16 | 67, -3.11 | 2, -0.04 |
| 155.5 | A | 13, -0.67 | 50, -2.23 | 13, -0.22 |
| 157.5 | B | 9, -0.43 | 72, -3.10 | 3, -0.05 |
| 165.2 | B | 12, -0.66 | 65, -3.03 | 8, -0.14 |
| 167.5 | A | 3, -0.17 | 83, -3.95 | 3, -0.05 |
| 178.6 | A | 14, -0.81 | 73, -3.75 | 2, -0.03 |
| 182.3 | B | 5, -0.35 | 83, -4.34 | 6, -0.12 |
| 183.9 | A | 6, -0.38 | 76, -3.96 | 0, -0.01 |
| 185.9 | B | 11, -0.66 | 71, -3.75 | 7, -0.13 |
| 193.9 | A | 9, -0.62 | 84, -4.69 | 0, 0.00 |
| 194.5 | B | 11, -0.75 | 76, -4.26 | 5, -0.09 |
| 197.0 | B | 9, -0.59 | 71, -3.98 | 2, -0.03 |
| 197.9 | A | 9, -0.57 | 80, -4.52 | 1, -0.01 |
| 203.0 | B | 12, -0.82 | 69, -4.02 | 4, -0.09 |
| 208.9 | A | 9, -0.66 | 75, -4.48 | 8, -0.17 |
| 224.4 | B | 13, -0.96 | 67, -4.27 | 3, -0.07 |
| 224.5 | A | 11, -0.84 | 82, -5.30 | 0, 0.00 |
| 227.1 | A | 13, -0.96 | 72, -4.66 | 0, 0.00 |
| 232.6 | B | 13, -0.97 | 82, -5.43 | 2, -0.04 |
| 233.9 | A | 11, -0.81 | 85, -5.66 | 0, -0.01 |
| 239.1 | B | 10, -0.83 | 86, -5.85 | 1, -0.03 |
| 242.4 | A | 16, -1.29 | 79, -5.47 | 2, -0.04 |
| 243.4 | B | 11, -0.87 | 85, -5.93 | 0, -0.01 |
| 252.6 | A | 12, -1.00 | 79, -5.75 | 0, -0.01 |
| 257.9 | B | 10, -0.83 | 80, -5.95 | 0, -0.01 |
| 268.4 | A | 10, -0.93 | 85, -6.53 | 1, -0.04 |
| 271.7 | B | 15, -1.35 | 75, -5.96 | 0, 0.00 |
| 274.8 | A | 12, -1.04 | 59, -4.57 | 5, -0.13 |
| 279.8 | B | 11, -1.05 | 75, -5.90 | 0, -0.01 |
| 283.4 | A | 13, -1.27 | 71, -5.71 | 1, -0.02 |
| 285.9 | B | 12, -1.11 | 63, -5.08 | 2, -0.05 |
| 293.4 | A | 5, -0.46 | 84, -6.98 | 6, -0.17 |
| 293.7 | B | 3, -0.29 | 89, -7.44 | 6, -0.18 |
| 329.3 | B | 8, -0.81 | 82, -7.67 | 7, -0.26 |
| 329.8 | A | 7, -0.75 | 83, -7.88 | 7, -0.23 |
| 341.9 | B | 3, -0.32 | 86, -8.36 | 10, -0.37 |
| 342.9 | A | 4, -0.50 | 82, -7.91 | 13, -0.48 |
| 374.3 | B | 13, -1.70 | 82, -8.80 | 2, -0.07 |
| 377.8 | A | 12, -1.61 | 85, -9.18 | 0, -0.01 |
| 390.0 | B | 5, -0.69 | 93, -10.37 | 1, -0.05 |
| 392.3 | A | 8, -1.16 | 91, -10.20 | 0, -0.01 |
| 432.6 | A | 13, -1.85 | 80, -9.81 | 0, -0.01 |
| 435.6 | B | 13, -1.92 | 81, -9.96 | 0, -0.01 |
| 446.4 | B | 47, -6.48 | 53, -6.55 | 0, 0.00 |
| 456.1 | A | 45, -6.48 | 54, -6.89 | 0, -0.01 |
| 480.0 | A | 54, -8.09 | 46, -6.15 | 0, 0.00 |
| 480.2 | B | 54, -8.19 | 45, -6.08 | 0, 0.00 |
| 507.8 | A | 61, -9.76 | 38, -5.35 | 0, 0.00 |
| 522.5 | B | 64, -10.54 | 35, -5.07 | 0, 0.00 |
| 537.0 | A | 63, -10.71 | 37, -5.58 | 0, 0.00 |
| 542.0 | A | 62, -10.66 | 38, -5.74 | 0, 0.00 |
| 543.4 | B | 62, -10.66 | 38, -5.76 | 0, 0.00 |
| 545.1 | B | 62, -10.77 | 37, -5.69 | 0, 0.00 |
| 575.9 | A | 63, -11.52 | 37, -5.92 | 0, 0.00 |
| 579.2 | B | 64, -11.85 | 35, -5.75 | 0, 0.00 |
| 584.6 | A | 63, -11.75 | 36, -5.84 | 0, 0.00 |
| 585.7 | B | 59, -10.94 | 39, -6.35 | 0, 0.00 |
| 595.7 | A | 57, -10.72 | 40, -6.71 | 0, 0.00 |
| 597.9 | B | 59, -11.11 | 40, -6.65 | 0, 0.00 |
| 886.9 | A | 45, -12.66 | 1, -0.22 | 0, 0.00 |
| 888.8 | B | 45, -12.71 | 1, -0.21 | 0, 0.00 |

For a small change of mass, or a mode that the element dominates, and unless the mode mixes with a near one of its own symmetry, a shift is close to ω[√(1 − s(1 − m/m′)) − 1], where m and m′ are the two masses and s is the element's share of the kinetic energy. That is exact for a diatomic molecule, and for any mode to first order in the change of mass. For the mode at 889 cm⁻¹ (B) with ³⁰Si that is 888.8 × [√(1 − 0.452 × 0.0630) − 1] = -12.76 cm⁻¹, against -12.71 from the whole matrix. The shifts are harmonic, and leave out the change of volume and the disorder of a mixture of isotopes.

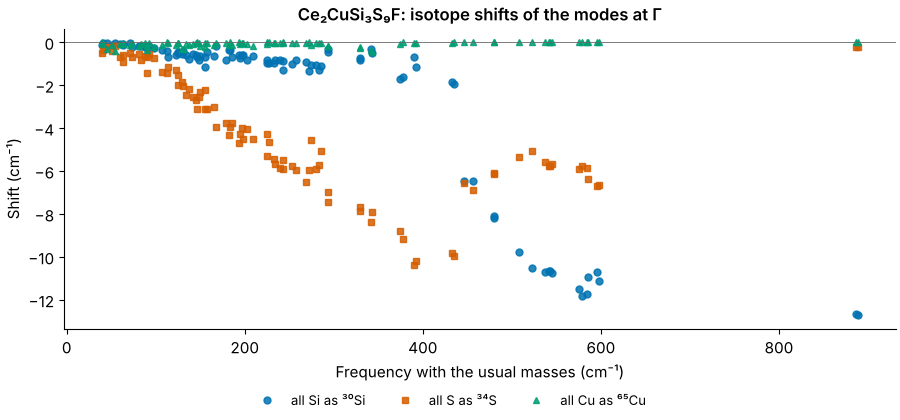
How far each real mode at Γ of polymorph F1 of Ce2CuSi3S9F moves when all atoms of one element are given another isotope's mass.
